# The orderings of YbTi6CoSbAuF36 on framework F4

The nominal charges in YbTi6CoSbAuF36 are Yb +3, Ti +4, Co +3, Sb +3, Au +3 and F -1. This lists ways in which its elements can be arranged on one framework, each relaxed, atoms and cell together. These energies come from a learned interatomic potential, not from DFT, and are for static structures at zero pressure.

Framework F4 was taken from state S3137. In its cell of 46 atoms, Ti, Co, Sb, Yb and Au share sites, which gives 5040 arrangements. With the shared sites taken as alike it has space group P1, and 1 symmetry operations map the cell on itself. 547 distinct ones were relaxed. A lattice cluster expansion proposed most of them, by importance sampling, but every energy is the potential's own. In 354 the atoms left the framework as they relaxed.

The mean cell, in Å and degrees: a 9.527, b 10.550, c 10.597, α 63.1, β 110.9, γ 93.3
Its other atoms, in fractional coordinates:
F 0.664 0.394 0.705
F 0.798 0.541 0.514
F 0.032 0.672 0.487
F 0.603 0.677 0.538
F 0.887 0.641 0.729
F 0.400 0.514 0.453
F 0.602 0.546 0.822
F 0.237 0.872 0.418
F 0.049 0.460 0.105
F 0.925 0.932 0.472
F 0.786 0.710 0.896
F 0.277 0.611 0.734
F 0.241 0.890 0.634
F 0.741 0.896 0.611
F 0.406 0.341 0.795
F 0.040 0.137 0.548
F 0.432 0.048 0.363
F 0.082 0.178 0.069
F 0.481 0.550 0.015
F 0.048 0.724 0.082
F 0.046 0.845 0.743
F 0.502 0.811 0.650
F 0.781 0.465 0.144
F 0.200 0.152 0.357
F 0.248 0.390 0.956
F 0.726 0.170 0.380
F 0.440 0.072 0.602
F 0.857 0.087 0.699
F 0.068 0.487 0.352
F 0.560 0.302 0.091
F 0.573 0.544 0.291
F 0.851 0.656 0.236
F 0.832 0.379 0.413
F 0.083 0.396 0.635
F 0.606 0.303 0.492
F 0.416 0.338 0.237
The shared sites:
1 0.628 0.379 0.264
2 0.595 0.481 0.506
3 0.958 0.509 0.461
4 0.430 0.449 0.892
5 0.897 0.032 0.582
6 0.351 0.979 0.505
7 0.943 0.587 0.132
8 0.697 0.707 0.707
9 0.088 0.759 0.622
10 0.219 0.269 0.154

Each line gives the elements on the shared sites in that order, the space group before relaxing if it isn't P1, the number of arrangements that symmetry makes the same as this one, the relaxed volume in Å³/atom, and the energy in meV per atom above the lowest state of YbTi6CoSbAuF36 that the search found. These are the 100 lowest of the 547, in no order.

Ti Ti Au Ti Ti Ti Sb Co Yb Ti, ×1, 18.32, +78.5, left the framework
Yb Sb Ti Co Ti Ti Ti Ti Au Ti, ×1, 18.99, +84.6, left the framework
Yb Co Ti Ti Ti Au Ti Sb Ti Ti, ×1, 18.10, +93.6, left the framework
Au Sb Ti Ti Ti Ti Ti Co Yb Ti, ×1, 19.26, +62.1, left the framework
Co Ti Ti Sb Ti Ti Yb Ti Au Ti, ×1, 19.27, +92.4, left the framework
Ti Sb Co Au Ti Ti Ti Yb Ti Ti, ×1, 18.20, +83.0, left the framework
Au Sb Ti Ti Ti Co Ti Yb Ti Ti, ×1, 20.59, +76.0, left the framework
Yb Ti Ti Sb Ti Ti Ti Co Au Ti, ×1, 18.66, +69.6
Yb Sb Ti Ti Ti Ti Co Ti Au Ti, ×1, 19.43, +77.9, left the framework
Ti Au Sb Ti Ti Co Ti Yb Ti Ti, ×1, 18.53, +93.7, left the framework
Yb Ti Ti Ti Ti Ti Au Ti Sb Co, ×1, 18.34, +93.6
Yb Ti Au Ti Sb Ti Ti Co Ti Ti, ×1, 17.57, +71.5, left the framework
Co Ti Ti Ti Ti Ti Sb Yb Au Ti, ×1, 19.13, +73.0, left the framework
Yb Ti Ti Ti Ti Ti Sb Co Au Ti, ×1, 18.73, +74.0
Yb Ti Sb Ti Ti Ti Au Co Ti Ti, ×1, 19.15, +90.1
Yb Ti Ti Ti Sb Ti Au Co Ti Ti, ×1, 19.14, +85.4
Au Sb Ti Ti Ti Ti Yb Ti Co Ti, ×1, 18.62, +79.5, left the framework
Au Sb Ti Ti Ti Co Ti Ti Yb Ti, ×1, 19.84, +93.7, left the framework
Au Sb Ti Ti Ti Ti Yb Co Ti Ti, ×1, 19.54, +86.9, left the framework
Ti Ti Au Ti Ti Ti Sb Yb Co Ti, ×1, 18.14, +85.3, left the framework
Au Ti Ti Ti Ti Ti Sb Co Ti Yb, ×1, 20.57, +87.8, left the framework
Au Sb Ti Ti Ti Ti Ti Yb Co Ti, ×1, 19.30, +72.1, left the framework
Yb Ti Sb Ti Ti Ti Au Ti Co Ti, ×1, 19.38, +58.0
Yb Sb Au Ti Ti Ti Ti Co Ti Ti, ×1, 18.78, +96.6
Co Ti Ti Ti Ti Ti Sb Yb Ti Au, ×1, 18.88, +90.9, left the framework
Yb Sb Ti Ti Ti Ti Au Co Ti Ti, ×1, 19.02, +90.6
Ti Ti Sb Ti Ti Ti Au Ti Co Yb, ×1, 19.15, +81.1, left the framework
Ti Ti Yb Co Ti Ti Ti Sb Au Ti, ×1, 19.18, +85.3, left the framework
Au Ti Sb Ti Ti Ti Ti Yb Co Ti, ×1, 19.25, +74.3, left the framework
Yb Ti Ti Ti Ti Ti Sb Ti Au Co, ×1, 18.71, +84.6, left the framework
Yb Ti Ti Ti Sb Au Ti Co Ti Ti, ×1, 17.82, +85.1
Yb Ti Ti Au Sb Ti Ti Co Ti Ti, ×1, 18.20, +82.5, left the framework
Yb Sb Ti Ti Ti Ti Au Ti Co Ti, ×1, 19.09, +88.0
Co Ti Au Ti Ti Ti Sb Ti Ti Yb, ×1, 18.25, +86.1, left the framework
Au Ti Ti Ti Ti Sb Ti Co Yb Ti, ×1, 19.74, +85.4
Au Ti Ti Ti Sb Ti Ti Yb Co Ti, ×1, 19.43, +65.1
Yb Ti Ti Co Sb Ti Ti Ti Au Ti, ×1, 18.81, +81.7
Ti Ti Ti Ti Ti Sb Ti Yb Co Au, ×1, 18.96, +89.9
Au Ti Ti Ti Ti Sb Ti Yb Co Ti, ×1, 19.47, +71.7, left the framework
Yb Ti Sb Co Ti Ti Ti Ti Au Ti, ×1, 18.47, +93.8, left the framework
Yb Sb Co Ti Ti Ti Ti Ti Au Ti, ×1, 19.00, +76.2
Ti Ti Yb Ti Au Sb Ti Co Ti Ti, ×1, 15.97, +97.3, left the framework
Au Ti Ti Ti Sb Ti Ti Co Yb Ti, ×1, 20.02, +67.1
Yb Sb Ti Ti Ti Co Au Ti Ti Ti, ×1, 19.54, +82.8, left the framework
Yb Ti Co Au Ti Ti Sb Ti Ti Ti, ×1, 18.37, +77.9, left the framework
Yb Ti Ti Ti Sb Ti Co Ti Au Ti, ×1, 18.97, +76.7
Ti Sb Ti Yb Ti Ti Ti Co Au Ti, ×1, 18.94, +81.4, left the framework
Yb Ti Ti Ti Ti Co Sb Au Ti Ti, ×1, 19.36, +63.2, left the framework
Co Ti Ti Ti Sb Au Ti Ti Yb Ti, ×1, 19.25, +92.0, left the framework
Ti Ti Yb Sb Ti Ti Ti Co Au Ti, ×1, 18.01, +93.7, left the framework
Yb Ti Ti Ti Ti Ti Au Sb Co Ti, ×1, 19.20, +96.6
Au Ti Ti Sb Ti Ti Ti Yb Co Ti, ×1, 19.83, +69.6, left the framework
Ti Ti Ti Ti Ti Ti Sb Co Yb Au, ×1, 18.43, +91.9
Au Ti Ti Sb Ti Co Ti Ti Yb Ti, ×1, 21.31, +81.1, left the framework
Au Ti Ti Ti Ti Ti Sb Co Yb Ti, ×1, 19.18, +75.5, left the framework
Yb Ti Sb Ti Ti Co Ti Au Ti Ti, ×1, 19.52, +65.6, left the framework
Yb Ti Ti Ti Ti Sb Ti Co Ti Au, ×1, 18.97, +71.0
Co Ti Ti Ti Ti Ti Yb Sb Au Ti, ×1, 19.99, +96.7
Yb Sb Ti Ti Ti Co Ti Ti Au Ti, ×1, 18.57, +78.9, left the framework
Yb Sb Ti Ti Ti Ti Ti Co Au Ti, ×1, 18.81, +62.5
Au Sb Ti Ti Yb Ti Ti Co Ti Ti, ×1, 18.27, +87.9, left the framework
Yb Ti Ti Ti Sb Ti Ti Co Ti Au, ×1, 18.69, +79.1
Au Ti Ti Sb Ti Co Ti Yb Ti Ti, ×1, 20.06, +83.8, left the framework
Ti Ti Yb Ti Sb Ti Ti Co Au Ti, ×1, 18.18, +80.6, left the framework
Co Ti Ti Ti Sb Ti Ti Yb Ti Au, ×1, 19.54, +86.9
Au Sb Ti Ti Ti Ti Ti Ti Co Yb, ×1, 18.98, +94.0
Co Sb Ti Ti Ti Ti Ti Yb Au Ti, ×1, 19.89, +57.6, left the framework
Au Sb Yb Ti Ti Ti Ti Co Ti Ti, ×1, 18.77, +84.1, left the framework
Au Sb Yb Ti Ti Ti Ti Ti Co Ti, ×1, 19.61, +93.1
Au Sb Ti Ti Ti Ti Co Ti Yb Ti, ×1, 20.27, +90.8, left the framework
Au Ti Yb Ti Ti Ti Ti Co Sb Ti, ×1, 19.13, +95.4, left the framework
Au Ti Ti Sb Ti Ti Ti Co Yb Ti, ×1, 19.79, +65.7, left the framework
Au Ti Ti Ti Ti Co Sb Ti Yb Ti, ×1, 19.50, +97.4, left the framework
Yb Ti Ti Ti Sb Ti Ti Ti Au Co, ×1, 18.22, +81.6
Co Sb Ti Ti Ti Ti Yb Ti Au Ti, ×1, 19.54, +80.3, left the framework
Au Ti Ti Ti Ti Ti Sb Yb Co Ti, ×1, 19.38, +75.1, left the framework
Yb Ti Ti Ti Sb Ti Ti Ti Co Au, ×1, 18.91, +80.4
Au Ti Yb Ti Ti Co Ti Sb Ti Ti, ×1, 19.60, +85.2, left the framework
Ti Sb Ti Ti Ti Ti Au Yb Co Ti, ×1, 19.78, +95.3
Au Ti Ti Sb Ti Yb Ti Ti Co Ti, ×1, 19.54, +94.7, left the framework
Yb Sb Ti Ti Ti Ti Ti Co Ti Au, ×1, 18.84, +87.1
Yb Ti Ti Ti Sb Ti Ti Co Au Ti, ×1, 18.85, +55.8
Yb Ti Ti Sb Ti Ti Co Au Ti Ti, ×1, 21.42, +86.6, left the framework
Co Ti Ti Ti Sb Ti Ti Yb Au Ti, ×1, 19.64, +61.8, left the framework
Au Ti Yb Ti Sb Ti Ti Co Ti Ti, ×1, 19.08, +91.6, left the framework
Co Ti Sb Ti Ti Ti Ti Yb Au Ti, ×1, 18.75, +75.4
Yb Ti Sb Ti Ti Ti Ti Co Au Ti, ×1, 18.76, +71.0
Au Ti Ti Ti Ti Ti Ti Co Yb Sb, ×1, 18.84, +76.3, left the framework
Co Sb Ti Ti Ti Ti Yb Au Ti Ti, ×1, 18.98, +89.8, left the framework
Yb Sb Ti Ti Ti Ti Ti Ti Au Co, ×1, 19.92, +97.5, left the framework
Au Ti Ti Ti Sb Ti Co Ti Yb Ti, ×1, 20.28, +95.4, left the framework
Ti Ti Ti Ti Sb Ti Au Yb Co Ti, ×1, 19.47, +88.8
Yb Sb Ti Ti Ti Ti Ti Au Co Ti, ×1, 19.05, +62.0
Yb Ti Ti Ti Ti Ti Ti Co Sb Au, ×1, 19.21, +89.9
Yb Ti Au Sb Ti Ti Ti Ti Co Ti, ×1, 19.09, +95.2, left the framework
Ti Ti Yb Co Ti Ti Sb Ti Au Ti, ×1, 17.67, +94.7, left the framework
Au Sb Co Ti Ti Ti Ti Yb Ti Ti, ×1, 20.05, +93.2, left the framework
Yb Ti Ti Sb Ti Ti Au Ti Co Ti, ×1, 19.68, +76.5
Au Ti Ti Ti Ti Ti Ti Yb Co Sb, ×1, 19.83, +78.1, left the framework
Yb Ti Ti Ti Sb Co Ti Ti Au Ti, ×1, 18.77, +80.1, left the framework

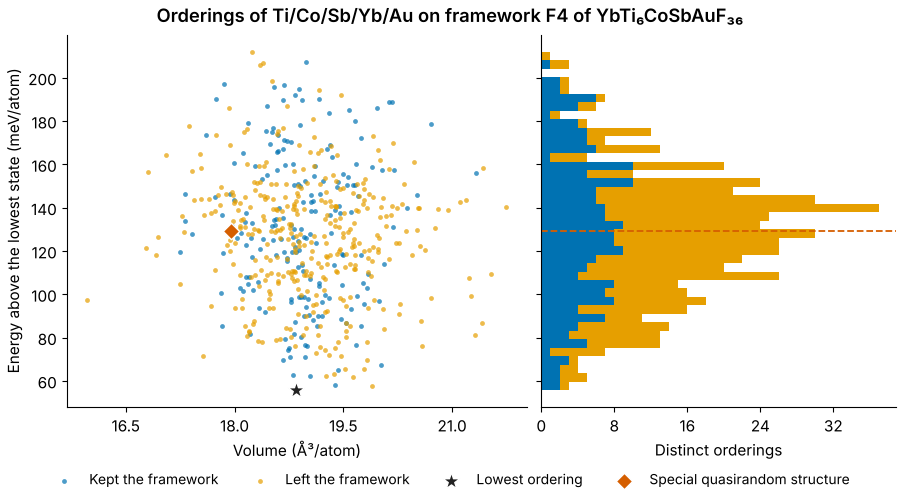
A sample of 547 orderings of Ti/Co/Sb/Yb/Au in the 46-atom cell of framework F4, weighted towards low energies, lies from +55.8 to +212.0 meV/atom once relaxed. The special quasirandom structure lies at +129.4. In 354 the atoms left the framework.
